# Phonon polaritons: Sr6Ti3Ge2RuO18, polymorph F1

The nominal charges in Sr6Ti3Ge2RuO18 are Sr +2, Ti +4, Ge +4, Ru +4 and O -2.

## Ordering F1-2 (Cc)

It stands for 48% of the polymorph at 300 K. Its modes are its own, so what follows isn't averaged with other orderings.

The modes are from r²SCAN+rVV10 with a Hubbard U of 3.48 eV on Ru, and the response to a field from HSE06, in our DFT code. The log of the vibrations tells of the spins and the U.

Light and a polar vibration of the same frequency mix into a phonon polariton. Its wave vector is k = 2πν√ε(ν), where ε(ν) is ε∞ plus each mode's S/(ν₀² − ν²). The strengths S follow from the Born charges and the modes, and are printed in the log of the infrared spectrum.

With ε∞ of 4.826, 4.908 and 4.993 along x, y and z, and without damping, these give the following. A dash marks a negative permittivity, at which no wave travels. Only the diagonal is used, which is approximate in a crystal of this low symmetry.

| cm⁻¹ | ε xx | ε yy | ε zz | k/2π along x, y, z's fields (cm⁻¹) |
| --- | --- | --- | --- | --- |
| 15.4 | 32.99 | 32.07 | 33.87 | 88 87 90 |
| 30.4 | 33.45 | 35.27 | 34.29 | 176 181 178 |
| 45.4 | 34.26 | 36.13 | 35.13 | 266 273 269 |
| 60.4 | 35.51 | 37.44 | 36.39 | 360 370 364 |
| 75.4 | 37.38 | 39.37 | 38.25 | 461 473 466 |
| 90.4 | 40.20 | 42.25 | 41.03 | 573 588 579 |
| 105.4 | 45.17 | 46.89 | 45.74 | 708 722 713 |
| 120.4 | 52.62 | 54.77 | 50.42 | 873 891 855 |
| 135.4 | 80.93 | 44.84 | 68.63 | 1218 907 1122 |
| 150.4 | 58.47 | 121.80 | 139.06 | 1150 1660 1774 |
| 165.4 | -102.53 | -53.87 | -51.68 | – – – |
| 180.4 | 13.62 | 23.10 | 33.46 | 666 867 1044 |
| 195.4 | -133.84 | 38.84 | -83.50 | – 1218 – |
| 210.4 | 30.24 | 40.61 | 39.35 | 1157 1341 1320 |
| 225.4 | 131.97 | 71.84 | 187.99 | 2589 1910 3090 |
| 240.4 | 54.51 | 114.10 | 57.40 | 1775 2568 1821 |
| 255.4 | 136.98 | -22.38 | 323.49 | 2989 – 4594 |
| 270.4 | 160.43 | 102.91 | -1.52 | 3425 2743 – |
| 285.4 | -112.25 | -166.08 | -75.00 | – – – |
| 300.4 | -97.23 | -46.94 | -59.34 | – – – |
| 315.4 | -41.22 | 14.67 | -4.27 | – 1208 – |
| 330.4 | -40.90 | 5.60 | -44.77 | – 782 – |
| 345.4 | -17.50 | -26.78 | -2.80 | – – – |
| 360.4 | -17.26 | -16.46 | -16.91 | – – – |
| 375.4 | -9.48 | -8.08 | -1.44 | – – – |
| 390.4 | 1.36 | -11.02 | -4.25 | 456 – – |
| 405.4 | -13.64 | -8.19 | -16.56 | – – – |
| 420.4 | -6.52 | -6.85 | -6.84 | – – – |
| 435.4 | -4.01 | -4.19 | -4.23 | – – – |
| 450.4 | -1.93 | -1.99 | -2.17 | – – – |
| 465.4 | 0.34 | 0.50 | -0.04 | 270 331 – |
| 480.4 | 0.46 | -15.17 | -0.18 | 325 – – |
| 495.4 | 0.98 | -5.28 | -0.30 | 491 – – |
| 510.4 | 1.56 | 0.91 | 2.24 | 638 486 764 |
| 525.4 | 9.20 | 0.39 | 4.53 | 1593 327 1118 |
| 540.4 | 2.51 | 5.26 | 6.67 | 857 1239 1396 |
| 555.4 | 7.33 | 8.41 | 10.02 | 1503 1611 1758 |
| 570.4 | 13.30 | 13.94 | 16.06 | 2080 2129 2286 |
| 585.4 | 28.33 | 20.12 | 33.91 | 3116 2626 3409 |
| 600.4 | 46.13 | 103.77 | 131.11 | 4078 6116 6875 |
| 615.4 | -39.95 | -162.88 | -60.11 | – – – |
| 630.4 | -15.09 | -21.95 | -20.31 | – – – |
| 645.4 | -13.75 | -12.08 | -12.57 | – – – |
| 660.4 | -7.75 | -5.29 | -8.42 | – – – |
| 675.4 | -5.45 | -6.46 | -6.12 | – – – |
| 690.4 | -5.23 | -4.73 | -4.59 | – – – |
| 705.4 | -3.23 | -3.56 | -3.47 | – – – |
| 720.4 | -2.38 | -2.68 | -2.61 | – – – |
| 735.4 | -1.71 | -1.98 | -1.93 | – – – |
| 750.4 | -1.16 | -1.39 | -1.36 | – – – |
| 765.4 | -0.68 | -0.88 | -0.88 | – – – |
| 780.4 | -0.22 | -0.26 | -0.42 | – – – |
| 795.4 | 0.30 | -0.44 | -0.10 | 432 – – |
| 810.4 | 8.77 | 0.32 | 0.21 | 2400 455 374 |
| 825.4 | 0.01 | -0.24 | 0.43 | 96 – 539 |
| 840.4 | 0.49 | 0.19 | 0.70 | 588 362 704 |
| 855.4 | 0.78 | 0.69 | 0.94 | 755 711 829 |
| 870.4 | 1.00 | 0.94 | 1.13 | 872 846 926 |
| 885.4 | 1.20 | 1.15 | 1.32 | 971 951 1017 |
| 900.4 | 1.38 | 1.34 | 1.49 | 1057 1041 1099 |
| 915.4 | 1.54 | 1.50 | 1.65 | 1135 1122 1175 |
| 930.4 | 1.68 | 1.65 | 1.79 | 1207 1197 1246 |
| 945.4 | 1.82 | 1.79 | 1.93 | 1275 1266 1313 |
| 960.4 | 1.94 | 1.92 | 2.05 | 1339 1331 1376 |
| 975.4 | 2.06 | 2.04 | 2.17 | 1399 1394 1437 |
| 990.4 | 2.17 | 2.15 | 2.28 | 1458 1453 1495 |
| 1005.4 | 2.27 | 2.26 | 2.38 | 1514 1510 1551 |
| 1020.4 | 2.36 | 2.35 | 2.48 | 1568 1566 1606 |
| 1035.4 | 2.45 | 2.45 | 2.57 | 1620 1619 1659 |
| 1050.4 | 2.53 | 2.53 | 2.65 | 1672 1672 1710 |
| 1065.4 | 2.61 | 2.61 | 2.73 | 1722 1722 1761 |

Where some of the whole tensor's principal values are negative and others positive the crystal is hyperbolic, and guides light on cones. These are the ranges over which the number of negative values stays the same, leaving out those narrower than 3 cm⁻¹:

| From (cm⁻¹) | To (cm⁻¹) | Signs |
| --- | --- | --- |
| 158 | 161 | two negative |
| 161 | 174 | all three negative |
| 249 | 256 | one principal value negative |
| 269 | 272 | one principal value negative |
| 283 | 288 | all three negative |
| 295 | 303 | all three negative |
| 307 | 313 | all three negative |
| 317 | 320 | two negative |
| 325 | 330 | all three negative |
| 338 | 345 | all three negative |
| 346 | 367 | all three negative |
| 367 | 372 | all three negative |
| 385 | 389 | all three negative |
| 407 | 411 | all three negative |
| 412 | 460 | all three negative |
| 463 | 469 | one principal value negative |
| 493 | 496 | two negative |
| 497 | 502 | two negative |
| 530 | 537 | one principal value negative |
| 602 | 606 | one principal value negative |
| 610 | 614 | all three negative |
| 615 | 626 | all three negative |
| 626 | 640 | all three negative |
| 641 | 661 | all three negative |
| 662 | 688 | all three negative |
| 689 | 781 | all three negative |
| 782 | 786 | all three negative |
| 788 | 792 | one principal value negative |
| 792 | 798 | two negative |
| 799 | 803 | two negative |
| 815 | 823 | one principal value negative |

A flat face binds a surface polariton near where ε rises through −1, and a small sphere resonates where it rises through −2. Taking each axis as if it were isotropic, and leaving out crossings that lie within 1 cm⁻¹ of a mode with strength along that axis:

| Axis | ε = −1 (cm⁻¹) | ε = −2 (cm⁻¹) |
| --- | --- | --- |
| x | 146, 176, 198, 268, 277, 290, 323, 390, 402, 457, 479, 494, 506, 535, 598, 640, 755, 816 | 146, 176, 198, 268, 277, 290, 323, 390, 402, 450, 479, 494, 505, 598, 640, 729, 814 |
| y | 174, 256, 265, 269, 276, 281, 315, 330, 379, 457, 500, 507, 614, 762, 793 | 174, 256, 265, 269, 276, 281, 315, 330, 379, 450, 483, 499, 506, 614, 735 |
| z | 174, 231, 261, 270, 290, 316, 322, 375, 383, 459, 480, 495, 593, 762 | 173, 231, 261, 270, 290, 316, 322, 375, 383, 398, 452, 479, 494, 592, 734 |

With a break of under 0.5 cm⁻¹ taken as none, the widest band in which ε is under −1 is 688.7–755.2 cm⁻¹ along x, 662.0–761.8 cm⁻¹ along y and 609.6–761.5 cm⁻¹ along z. Such a band can end within 1 cm⁻¹ of a mode, and so at a crossing that the table leaves out.

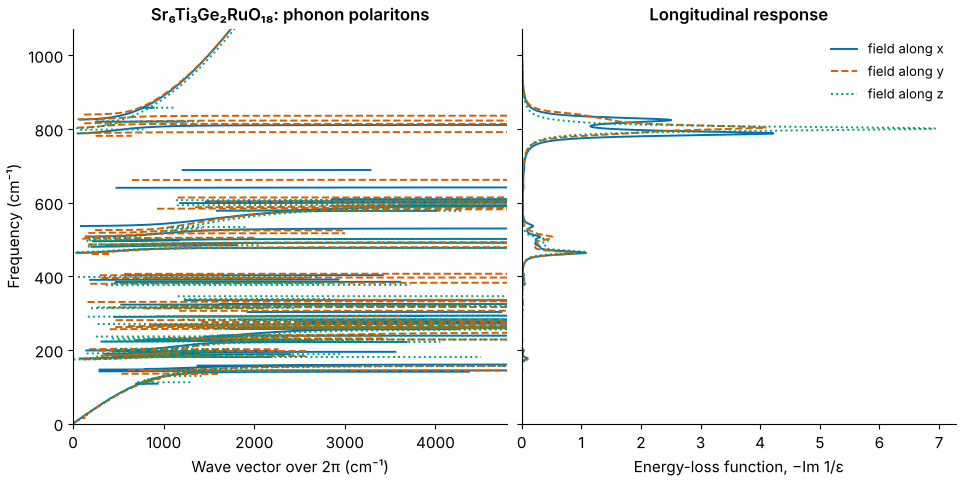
Left: the dispersion of light in ordering F1-2 (Cc), without damping, for a field along each Cartesian axis. No wave travels where a curve is missing. Right: the energy-loss function with the assumed widths, which peaks at the longitudinal frequencies.

The widest ranges over which it is hyperbolic without a break, on a grid with steps of 0.18 cm⁻¹, are 786–804, 811–826 and 491–502 cm⁻¹.

## Ordering F1-1 (P1)

It stands for 45% of the polymorph at 300 K. Its modes are its own, so what follows isn't averaged with other orderings.

The modes are from r²SCAN+rVV10 with a Hubbard U of 3.48 eV on Ru, and the response to a field from HSE06, in our DFT code. The log of the vibrations tells of the spins and the U.

Light and a polar vibration of the same frequency mix into a phonon polariton. Its wave vector is k = 2πν√ε(ν), where ε(ν) is ε∞ plus each mode's S/(ν₀² − ν²). The strengths S follow from the Born charges and the modes, and are printed in the log of the infrared spectrum.

With ε∞ of 4.903, 4.904 and 4.819 along x, y and z, and without damping, these give the following. A dash marks a negative permittivity, at which no wave travels. Only the diagonal is used, which is approximate in a crystal of this low symmetry.

| cm⁻¹ | ε xx | ε yy | ε zz | k/2π along x, y, z's fields (cm⁻¹) |
| --- | --- | --- | --- | --- |
| 15.4 | 34.52 | 33.48 | 33.98 | 90 89 90 |
| 30.4 | 34.94 | 33.89 | 34.44 | 180 177 178 |
| 45.4 | 35.82 | 34.72 | 35.28 | 272 268 270 |
| 60.4 | 37.11 | 35.95 | 36.57 | 368 362 365 |
| 75.4 | 39.00 | 37.76 | 38.47 | 471 463 468 |
| 90.4 | 41.84 | 40.47 | 41.37 | 585 575 581 |
| 105.4 | 46.69 | 44.94 | 46.62 | 720 707 720 |
| 120.4 | 52.94 | 51.55 | 51.14 | 876 864 861 |
| 135.4 | 71.23 | 66.45 | 55.58 | 1143 1104 1009 |
| 150.4 | 110.95 | 93.41 | 109.28 | 1584 1454 1572 |
| 165.4 | -52.57 | -68.35 | -69.62 | – – – |
| 180.4 | 7.84 | 23.30 | 14.39 | 505 871 684 |
| 195.4 | 50.76 | 59.67 | 53.51 | 1392 1509 1429 |
| 210.4 | 39.71 | 35.27 | 36.62 | 1326 1249 1273 |
| 225.4 | 472.20 | 79.45 | 128.39 | 4898 2009 2554 |
| 240.4 | 59.71 | 97.67 | 77.48 | 1858 2376 2116 |
| 255.4 | 176.55 | -51.93 | -62.47 | 3394 – – |
| 270.4 | -533.07 | 67.47 | 537.54 | – 2221 6269 |
| 285.4 | -79.98 | -59.90 | -78.60 | – – – |
| 300.4 | 3.47 | -53.65 | 70.73 | 560 – 2526 |
| 315.4 | -104.22 | -52.41 | -20.09 | – – – |
| 330.4 | -32.38 | -14.04 | -47.83 | – – – |
| 345.4 | -31.10 | -24.18 | -28.74 | – – – |
| 360.4 | -17.65 | -16.03 | -19.97 | – – – |
| 375.4 | -4.47 | 9.35 | -12.90 | – 1148 – |
| 390.4 | -22.38 | -19.94 | -18.99 | – – – |
| 405.4 | -11.59 | -29.29 | -10.98 | – – – |
| 420.4 | -6.56 | -6.66 | -6.59 | – – – |
| 435.4 | -4.23 | -4.11 | -4.14 | – – – |
| 450.4 | -2.26 | -2.05 | -1.64 | – – – |
| 465.4 | -0.18 | 0.38 | 53.32 | – 286 3398 |
| 480.4 | -3.44 | -22.82 | -5.12 | – – – |
| 495.4 | -0.87 | -0.12 | -0.06 | – – – |
| 510.4 | 2.36 | 2.64 | 1.43 | 784 829 610 |
| 525.4 | 2.63 | 7.84 | 3.34 | 852 1472 960 |
| 540.4 | 5.56 | 5.19 | 5.27 | 1274 1231 1240 |
| 555.4 | 9.37 | 9.26 | 8.20 | 1700 1690 1590 |
| 570.4 | 18.47 | 15.77 | 13.24 | 2451 2265 2075 |
| 585.4 | 17.19 | 32.04 | 21.30 | 2427 3314 2702 |
| 600.4 | 116.56 | -6.28 | 54.50 | 6482 – 4432 |
| 615.4 | -54.76 | -82.56 | -45.74 | – – – |
| 630.4 | -22.93 | -20.75 | -22.69 | – – – |
| 645.4 | -11.84 | -11.23 | -11.66 | – – – |
| 660.4 | -7.53 | -7.43 | -7.84 | – – – |
| 675.4 | -6.31 | -5.30 | -5.65 | – – – |
| 690.4 | -4.77 | -4.59 | -4.29 | – – – |
| 705.4 | -3.54 | -3.38 | -3.22 | – – – |
| 720.4 | -2.66 | -2.52 | -2.41 | – – – |
| 735.4 | -1.97 | -1.85 | -1.76 | – – – |
| 750.4 | -1.40 | -1.29 | -1.21 | – – – |
| 765.4 | -0.92 | -0.81 | -0.75 | – – – |
| 780.4 | -0.51 | -0.37 | -0.34 | – – – |
| 795.4 | -0.14 | -0.09 | 0.06 | – – 189 |
| 810.4 | 0.22 | 0.10 | 0.51 | 383 253 577 |
| 825.4 | -0.20 | 0.06 | -6.16 | – 198 – |
| 840.4 | 0.57 | 0.60 | 0.40 | 633 653 532 |
| 855.4 | 0.82 | 0.86 | 0.75 | 774 793 739 |
| 870.4 | 1.03 | 1.07 | 0.99 | 884 902 866 |
| 885.4 | 1.22 | 1.26 | 1.19 | 979 996 967 |
| 900.4 | 1.39 | 1.44 | 1.37 | 1063 1079 1054 |
| 915.4 | 1.55 | 1.59 | 1.53 | 1141 1156 1132 |
| 930.4 | 1.70 | 1.74 | 1.68 | 1213 1227 1204 |
| 945.4 | 1.83 | 1.87 | 1.81 | 1280 1294 1272 |
| 960.4 | 1.96 | 2.00 | 1.93 | 1344 1357 1335 |
| 975.4 | 2.07 | 2.11 | 2.05 | 1405 1417 1396 |
| 990.4 | 2.18 | 2.22 | 2.16 | 1463 1475 1454 |
| 1005.4 | 2.29 | 2.32 | 2.26 | 1520 1531 1510 |
| 1020.4 | 2.38 | 2.41 | 2.35 | 1575 1586 1564 |
| 1035.4 | 2.47 | 2.50 | 2.44 | 1628 1638 1617 |
| 1050.4 | 2.56 | 2.59 | 2.52 | 1679 1690 1668 |
| 1065.4 | 2.64 | 2.67 | 2.60 | 1730 1740 1718 |

Where some of the whole tensor's principal values are negative and others positive the crystal is hyperbolic, and guides light on cones. These are the ranges over which the number of negative values stays the same, leaving out those narrower than 3 cm⁻¹:

| From (cm⁻¹) | To (cm⁻¹) | Signs |
| --- | --- | --- |
| 160 | 169 | all three negative |
| 170 | 173 | all three negative |
| 273 | 276 | two negative |
| 297 | 302 | two negative |
| 302 | 305 | all three negative |
| 305 | 309 | all three negative |
| 327 | 331 | all three negative |
| 335 | 340 | all three negative |
| 343 | 349 | all three negative |
| 350 | 369 | all three negative |
| 376 | 379 | all three negative |
| 389 | 393 | all three negative |
| 405 | 445 | all three negative |
| 445 | 456 | all three negative |
| 456 | 463 | two negative |
| 467 | 474 | one principal value negative |
| 475 | 478 | one principal value negative |
| 483 | 487 | two negative |
| 603 | 608 | two negative |
| 617 | 623 | all three negative |
| 628 | 668 | all three negative |
| 669 | 678 | all three negative |
| 679 | 785 | all three negative |
| 785 | 791 | all three negative |
| 793 | 799 | two negative |
| 799 | 802 | one principal value negative |
| 825 | 833 | one principal value negative |

A flat face binds a surface polariton near where ε rises through −1, and a small sphere resonates where it rises through −2. Taking each axis as if it were isotropic, and leaving out crossings that lie within 1 cm⁻¹ of a mode with strength along that axis:

| Axis | ε = −1 (cm⁻¹) | ε = −2 (cm⁻¹) |
| --- | --- | --- |
| x | 174, 227, 268, 300, 322, 334, 386, 460, 484, 495, 523, 577, 607, 614, 763 | 173, 227, 268, 300, 322, 334, 386, 452, 495, 522, 577, 607, 614, 735 |
| y | 159, 174, 186, 199, 256, 286, 331, 382, 458, 475, 481, 484, 490, 530, 600, 759 | 159, 174, 186, 198, 256, 286, 331, 382, 451, 481, 484, 490, 529, 600, 732 |
| z | 175, 256, 263, 298, 453, 473, 605, 757, 828 | 175, 256, 263, 298, 449, 473, 605, 729, 826 |

With a break of under 0.5 cm⁻¹ taken as none, the widest band in which ε is under −1 is 668.7–762.8 cm⁻¹ along x, 679.1–759.2 cm⁻¹ along y and 607.8–757.0 cm⁻¹ along z. Such a band can end within 1 cm⁻¹ of a mode, and so at a crossing that the table leaves out.

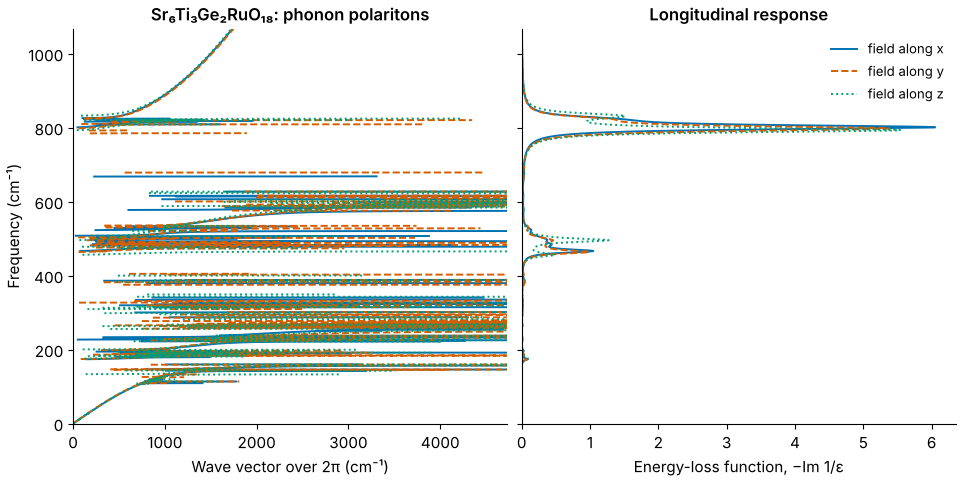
Left: the dispersion of light in ordering F1-1 (P1), without damping, for a field along each Cartesian axis. No wave travels where a curve is missing. Right: the energy-loss function with the assumed widths, which peaks at the longitudinal frequencies.

The widest ranges over which it is hyperbolic without a break, on a grid with steps of 0.18 cm⁻¹, are 456–480, 481–493 and 821–833 cm⁻¹.
